# The melt: density, structure, diffusion and viscosity: GeRh8Au3, polymorph F2-3

GeRh8Au3 is treated as an alloy, with no charges.

Classical molecular dynamics of the melt in a learned interatomic potential, with diffusion from mean squared displacements and viscosity from the Green–Kubo relation. A melt has no memory of a polymorph, so this holds for the composition. The box holds 432 atoms for 82 ps, so the melt cannot part into two liquids or lose a gas as a real one might, and diffusion in so small a box is somewhat too slow. The nuclei are classical, and the potential has no explicit electrons.

A box of 432 atoms was melted at 2547 K and drawn out into a cube. Copies were run at 1.05, 1.2 and 1.35 times 1670 K, from which a slab of polymorph F2-3 showed signs of melting beside its melt in the runs on the crystal. The melting point may lie well below that. Each settled for 12 ps and was measured for 20 ps at zero pressure, and then ran for 50 ps at its mean volume with a weak thermostat. The time step was 3 fs.

A run is left out if it swelled to over 2.5 times the volume of the crystal at rest, as when something boils off, or if its volume drifted steadily by over 6% from the first three tenths of the measured stretch to the last three. So is any run hotter than one that swelled.

| T (K) | Volume over the crystal's | Drift (%) | Kept |
| --- | --- | --- | --- |
| 1750 | 1.13 ± 0.01 | -0.2 | yes |
| 2000 | 1.15 ± 0.01 | 0.1 | yes |
| 2250 | 1.17 ± 0.01 | 0.2 | yes |

## Density and heat capacity

The enthalpy is measured from the crystal at rest, whose volume is 14.53 Å³ per atom. Errors are from five blocks, and are doubled, since a melt's blocks are correlated. The density is 1.66054 × 123.898/V, where 123.898 is the mean atomic mass.

| T set (K) | T found (K) | Enthalpy (meV/atom) | V (Å³/atom) | Density (g/cm³) |
| --- | --- | --- | --- | --- |
| 1750 | 1757 | 721.2 ± 8.3 | 16.45 ± 0.03 | 12.510 ± 0.023 |
| 2000 | 2008 | 817.8 ± 11.3 | 16.73 ± 0.03 | 12.300 ± 0.020 |
| 2250 | 2212 | 887.3 ± 17.1 | 16.92 ± 0.03 | 12.156 ± 0.023 |

A melt that is still settling, or boiling, shows a drift. These are successive tenths of each measured stretch, as the enthalpy and V.

| Tenth | 1750 K | 2000 K | 2250 K |
| --- | --- | --- | --- |
| 1 | 721.7, 16.46 | 796.4, 16.67 | 886.7, 16.98 |
| 2 | 745.0, 16.50 | 796.7, 16.73 | 851.6, 16.84 |
| 3 | 732.3, 16.49 | 828.4, 16.76 | 850.8, 16.85 |
| 4 | 715.1, 16.42 | 825.6, 16.79 | 883.4, 16.91 |
| 5 | 711.8, 16.44 | 832.8, 16.74 | 886.1, 16.90 |
| 6 | 705.0, 16.39 | 811.6, 16.70 | 897.4, 16.99 |
| 7 | 713.5, 16.40 | 810.2, 16.65 | 919.7, 17.02 |
| 8 | 719.7, 16.41 | 822.8, 16.75 | 904.5, 16.93 |
| 9 | 722.6, 16.48 | 824.3, 16.72 | 894.6, 16.87 |
| 10 | 725.0, 16.47 | 829.0, 16.75 | 898.3, 16.95 |

A straight line's slope is Σ (T − T̄) y / Σ (T − T̄)², with the temperatures found, and its error is from the points' errors or their scatter, whichever is larger. With y = ln V the expansion is 6.57/103881 = 63 ± 6 × 10⁻⁶/K, and with y the enthalpy the heat capacity is 38006/103881 = 0.3659 meV/K per atom, or 4.25 ± 0.47 k.

## Structure

g(r) is the density of one element's atoms at a distance r from another's, over their mean density. It was gathered in steps of 0.05 Å, and is printed in steps of 0.1 Å from the first that isn't empty.

At 1750 K:

| r (Å) | Ge–Ge | Ge–Rh | Ge–Au | Rh–Rh | Rh–Au | Au–Au |
| --- | --- | --- | --- | --- | --- | --- |
| 2.05 | 0 | 0.03 | 0 | 0 | 0 | 0 |
| 2.15 | 0 | 0.35 | 0.01 | 0.01 | 0 | 0 |
| 2.25 | 0 | 1.54 | 0.13 | 0.19 | 0.01 | 0 |
| 2.35 | 0.01 | 3.20 | 0.37 | 0.86 | 0.08 | 0.14 |
| 2.45 | 0.01 | 3.90 | 0.78 | 2.13 | 0.42 | 0.92 |
| 2.55 | 0.11 | 3.57 | 0.88 | 3.17 | 1.04 | 3.04 |
| 2.65 | 0.15 | 2.95 | 1.01 | 3.56 | 1.57 | 4.99 |
| 2.75 | 0.31 | 2.15 | 0.90 | 3.12 | 1.75 | 5.60 |
| 2.85 | 0.40 | 1.64 | 0.80 | 2.49 | 1.55 | 5.02 |
| 2.95 | 0.63 | 1.32 | 0.73 | 1.87 | 1.26 | 4.29 |
| 3.05 | 0.58 | 1.06 | 0.71 | 1.40 | 1.00 | 3.39 |
| 3.15 | 0.88 | 0.88 | 0.68 | 1.08 | 0.78 | 2.54 |
| 3.25 | 0.94 | 0.79 | 0.60 | 0.85 | 0.60 | 2.12 |
| 3.35 | 0.98 | 0.72 | 0.55 | 0.71 | 0.52 | 1.70 |
| 3.45 | 1.04 | 0.69 | 0.55 | 0.65 | 0.45 | 1.52 |
| 3.55 | 1.14 | 0.64 | 0.52 | 0.60 | 0.41 | 1.34 |
| 3.65 | 1.32 | 0.64 | 0.52 | 0.60 | 0.39 | 1.18 |
| 3.75 | 1.19 | 0.65 | 0.54 | 0.62 | 0.39 | 1.12 |
| 3.85 | 1.29 | 0.71 | 0.57 | 0.64 | 0.39 | 1.10 |
| 3.95 | 1.41 | 0.77 | 0.56 | 0.69 | 0.41 | 1.04 |
| 4.05 | 1.44 | 0.86 | 0.60 | 0.76 | 0.42 | 1.11 |
| 4.15 | 1.44 | 0.99 | 0.66 | 0.85 | 0.48 | 1.13 |
| 4.25 | 1.45 | 1.04 | 0.71 | 0.98 | 0.52 | 1.19 |
| 4.35 | 1.44 | 1.15 | 0.74 | 1.11 | 0.60 | 1.23 |
| 4.45 | 1.45 | 1.25 | 0.81 | 1.24 | 0.67 | 1.34 |
| 4.55 | 1.53 | 1.28 | 0.84 | 1.33 | 0.75 | 1.43 |
| 4.65 | 1.39 | 1.31 | 0.90 | 1.38 | 0.82 | 1.53 |
| 4.75 | 1.24 | 1.31 | 0.95 | 1.40 | 0.87 | 1.60 |
| 4.85 | 1.29 | 1.32 | 0.96 | 1.41 | 0.91 | 1.67 |
| 4.95 | 1.27 | 1.32 | 1.03 | 1.41 | 0.95 | 1.76 |
| 5.05 | 1.19 | 1.29 | 1.00 | 1.38 | 0.99 | 1.83 |
| 5.15 | 1.13 | 1.26 | 1.02 | 1.34 | 1.00 | 1.87 |
| 5.25 | 1.11 | 1.19 | 0.95 | 1.29 | 1.00 | 1.89 |
| 5.35 | 1.01 | 1.12 | 0.90 | 1.22 | 0.96 | 1.84 |
| 5.45 | 0.99 | 1.06 | 0.89 | 1.14 | 0.94 | 1.73 |
| 5.55 | 0.88 | 0.99 | 0.81 | 1.04 | 0.91 | 1.67 |
| 5.65 | 0.88 | 0.94 | 0.79 | 0.97 | 0.83 | 1.57 |
| 5.75 | 0.84 | 0.91 | 0.77 | 0.92 | 0.79 | 1.46 |
| 5.85 | 0.85 | 0.89 | 0.74 | 0.86 | 0.74 | 1.33 |
| 5.95 | 0.86 | 0.90 | 0.75 | 0.85 | 0.73 | 1.24 |

At 2000 K:

| r (Å) | Ge–Ge | Ge–Rh | Ge–Au | Rh–Rh | Rh–Au | Au–Au |
| --- | --- | --- | --- | --- | --- | --- |
| 2.05 | 0 | 0.05 | 0 | 0 | 0 | 0 |
| 2.15 | 0 | 0.46 | 0.02 | 0.03 | 0 | 0 |
| 2.25 | 0 | 1.69 | 0.20 | 0.28 | 0.02 | 0 |
| 2.35 | 0.03 | 3.04 | 0.52 | 0.99 | 0.17 | 0.14 |
| 2.45 | 0.06 | 3.61 | 1.05 | 2.08 | 0.68 | 0.86 |
| 2.55 | 0.19 | 3.16 | 1.24 | 2.84 | 1.49 | 2.41 |
| 2.65 | 0.32 | 2.57 | 1.24 | 3.03 | 2.06 | 3.67 |
| 2.75 | 0.31 | 1.99 | 1.18 | 2.68 | 2.18 | 4.00 |
| 2.85 | 0.55 | 1.53 | 1.10 | 2.20 | 1.96 | 3.64 |
| 2.95 | 0.67 | 1.25 | 0.95 | 1.69 | 1.60 | 3.13 |
| 3.05 | 0.70 | 1.01 | 0.87 | 1.26 | 1.29 | 2.49 |
| 3.15 | 0.71 | 0.87 | 0.81 | 1.02 | 1.04 | 1.89 |
| 3.25 | 0.85 | 0.79 | 0.80 | 0.84 | 0.84 | 1.58 |
| 3.35 | 0.93 | 0.73 | 0.68 | 0.73 | 0.72 | 1.31 |
| 3.45 | 0.94 | 0.65 | 0.71 | 0.66 | 0.65 | 1.17 |
| 3.55 | 0.96 | 0.65 | 0.65 | 0.63 | 0.57 | 1.00 |
| 3.65 | 1.02 | 0.65 | 0.69 | 0.61 | 0.56 | 0.86 |
| 3.75 | 1.08 | 0.65 | 0.69 | 0.60 | 0.53 | 0.89 |
| 3.85 | 1.16 | 0.72 | 0.67 | 0.63 | 0.54 | 0.81 |
| 3.95 | 1.22 | 0.74 | 0.67 | 0.67 | 0.55 | 0.84 |
| 4.05 | 1.25 | 0.82 | 0.73 | 0.73 | 0.59 | 0.84 |
| 4.15 | 1.22 | 0.90 | 0.82 | 0.81 | 0.63 | 0.84 |
| 4.25 | 1.31 | 0.99 | 0.86 | 0.91 | 0.69 | 0.88 |
| 4.35 | 1.37 | 1.05 | 0.93 | 1.01 | 0.75 | 0.92 |
| 4.45 | 1.34 | 1.13 | 1.03 | 1.11 | 0.84 | 0.99 |
| 4.55 | 1.30 | 1.16 | 1.04 | 1.18 | 0.91 | 1.06 |
| 4.65 | 1.24 | 1.20 | 1.07 | 1.25 | 0.98 | 1.16 |
| 4.75 | 1.20 | 1.21 | 1.10 | 1.27 | 1.05 | 1.22 |
| 4.85 | 1.18 | 1.22 | 1.16 | 1.27 | 1.10 | 1.27 |
| 4.95 | 1.13 | 1.21 | 1.13 | 1.27 | 1.13 | 1.34 |
| 5.05 | 1.15 | 1.21 | 1.18 | 1.26 | 1.15 | 1.39 |
| 5.15 | 1.03 | 1.19 | 1.13 | 1.24 | 1.18 | 1.43 |
| 5.25 | 1.00 | 1.11 | 1.13 | 1.20 | 1.16 | 1.38 |
| 5.35 | 0.98 | 1.08 | 1.09 | 1.13 | 1.14 | 1.37 |
| 5.45 | 0.87 | 0.98 | 0.97 | 1.07 | 1.09 | 1.29 |
| 5.55 | 0.85 | 0.95 | 0.93 | 1.03 | 1.03 | 1.25 |
| 5.65 | 0.88 | 0.90 | 0.93 | 0.96 | 0.99 | 1.15 |
| 5.75 | 0.94 | 0.92 | 0.84 | 0.90 | 0.92 | 1.12 |
| 5.85 | 0.82 | 0.88 | 0.89 | 0.87 | 0.90 | 1.05 |
| 5.95 | 0.82 | 0.89 | 0.85 | 0.85 | 0.86 | 0.99 |

At 2250 K:

| r (Å) | Ge–Ge | Ge–Rh | Ge–Au | Rh–Rh | Rh–Au | Au–Au |
| --- | --- | --- | --- | --- | --- | --- |
| 2.05 | 0 | 0.07 | 0.01 | 0 | 0 | 0 |
| 2.15 | 0 | 0.53 | 0.06 | 0.05 | 0 | 0 |
| 2.25 | 0.01 | 1.70 | 0.30 | 0.37 | 0.02 | 0.01 |
| 2.35 | 0.03 | 3.01 | 0.74 | 1.12 | 0.22 | 0.23 |
| 2.45 | 0.08 | 3.18 | 1.16 | 2.09 | 0.83 | 1.03 |
| 2.55 | 0.14 | 2.87 | 1.45 | 2.75 | 1.55 | 2.35 |
| 2.65 | 0.20 | 2.41 | 1.49 | 2.85 | 2.08 | 3.32 |
| 2.75 | 0.54 | 1.91 | 1.39 | 2.55 | 2.11 | 3.60 |
| 2.85 | 0.48 | 1.50 | 1.26 | 2.08 | 1.94 | 3.28 |
| 2.95 | 0.58 | 1.20 | 1.17 | 1.65 | 1.61 | 2.74 |
| 3.05 | 0.63 | 1.01 | 1.06 | 1.29 | 1.33 | 2.27 |
| 3.15 | 0.62 | 0.86 | 0.96 | 1.03 | 1.08 | 1.77 |
| 3.25 | 0.76 | 0.78 | 0.89 | 0.86 | 0.87 | 1.50 |
| 3.35 | 0.82 | 0.71 | 0.83 | 0.74 | 0.76 | 1.22 |
| 3.45 | 0.88 | 0.67 | 0.82 | 0.68 | 0.67 | 1.13 |
| 3.55 | 0.86 | 0.65 | 0.79 | 0.65 | 0.61 | 1.00 |
| 3.65 | 0.80 | 0.63 | 0.75 | 0.65 | 0.59 | 0.93 |
| 3.75 | 0.89 | 0.64 | 0.75 | 0.63 | 0.57 | 0.85 |
| 3.85 | 0.89 | 0.72 | 0.80 | 0.66 | 0.57 | 0.82 |
| 3.95 | 0.89 | 0.73 | 0.82 | 0.69 | 0.58 | 0.81 |
| 4.05 | 1.09 | 0.83 | 0.78 | 0.75 | 0.61 | 0.83 |
| 4.15 | 1.16 | 0.87 | 0.89 | 0.82 | 0.65 | 0.87 |
| 4.25 | 1.19 | 0.96 | 0.91 | 0.90 | 0.70 | 0.86 |
| 4.35 | 1.13 | 1.02 | 1.00 | 0.99 | 0.78 | 0.86 |
| 4.45 | 1.05 | 1.11 | 1.02 | 1.07 | 0.85 | 0.95 |
| 4.55 | 1.16 | 1.12 | 1.07 | 1.15 | 0.92 | 1.04 |
| 4.65 | 1.09 | 1.16 | 1.11 | 1.21 | 1.00 | 1.09 |
| 4.75 | 1.10 | 1.21 | 1.15 | 1.25 | 1.06 | 1.10 |
| 4.85 | 1.07 | 1.20 | 1.20 | 1.26 | 1.11 | 1.23 |
| 4.95 | 1.02 | 1.20 | 1.23 | 1.25 | 1.14 | 1.25 |
| 5.05 | 0.96 | 1.16 | 1.22 | 1.24 | 1.16 | 1.30 |
| 5.15 | 0.94 | 1.13 | 1.23 | 1.22 | 1.18 | 1.34 |
| 5.25 | 0.94 | 1.12 | 1.14 | 1.17 | 1.16 | 1.33 |
| 5.35 | 0.89 | 1.04 | 1.08 | 1.14 | 1.13 | 1.31 |
| 5.45 | 0.88 | 1.02 | 1.04 | 1.08 | 1.09 | 1.26 |
| 5.55 | 0.83 | 0.96 | 0.97 | 1.02 | 1.04 | 1.18 |
| 5.65 | 0.86 | 0.93 | 0.96 | 0.96 | 0.97 | 1.13 |
| 5.75 | 0.87 | 0.91 | 0.94 | 0.92 | 0.93 | 1.06 |
| 5.85 | 0.81 | 0.88 | 0.91 | 0.89 | 0.90 | 1.01 |
| 5.95 | 0.87 | 0.89 | 0.88 | 0.87 | 0.88 | 0.98 |

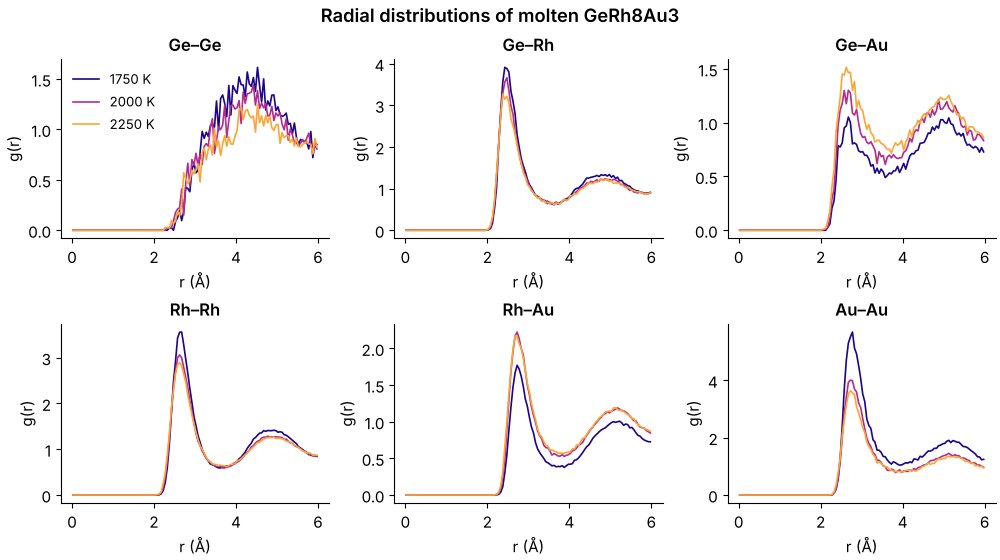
The radial distribution of each pair of elements in molten GeRh8Au3, at 1750, 2000 and 2250 K.

The number of neighbours is the integral of 4πr²ρ g(r) out to the minimum after the first peak, on the finer steps. A peak under 0.8 doesn't count, and a pair is left out unless g(r), smoothed, then falls to under 1 and under 0.6 of the peak within the range gathered.

| T (K) | Pair | Peak (Å) | Height | Minimum (Å) | Of the second round the first | Of the first round the second |
| --- | --- | --- | --- | --- | --- | --- |
| 1750 | Ge–Rh | 2.43 | 3.9 | 3.65 | 9.73 | 1.22 |
| 2000 | Ge–Rh | 2.48 | 3.7 | 3.60 | 8.86 | 1.11 |
| 2250 | Ge–Rh | 2.38 | 3.3 | 3.70 | 8.83 | 1.10 |
| 1750 | Ge–Au | 2.68 | 1.1 | 3.65 | 1.58 | 0.53 |
| 2000 | Ge–Au | 2.68 | 1.3 | 3.60 | 1.92 | 0.64 |
| 2250 | Ge–Au | 2.62 | 1.5 | 3.70 | 2.44 | 0.81 |
| 1750 | Rh–Rh | 2.68 | 3.6 | 3.65 | 9.39 | 9.39 |
| 2000 | Rh–Rh | 2.62 | 3.1 | 3.75 | 8.96 | 8.96 |
| 2250 | Rh–Rh | 2.62 | 2.9 | 3.75 | 8.83 | 8.83 |
| 1750 | Rh–Au | 2.73 | 1.8 | 3.80 | 2.06 | 5.50 |
| 2000 | Rh–Au | 2.73 | 2.2 | 3.80 | 2.72 | 7.25 |
| 2250 | Rh–Au | 2.68 | 2.2 | 3.85 | 2.85 | 7.60 |
| 2000 | Au–Au | 2.73 | 4.0 | 4.05 | 5.45 | 5.45 |
| 2250 | Au–Au | 2.73 | 3.6 | 3.95 | 4.85 | 4.85 |

## Diffusion

The mean squared displacement of Ge, in Å²:

| Time (ps) | 1750 K | 2000 K | 2250 K |
| --- | --- | --- | --- |
| 0.1 | 0.29 | 0.35 | 0.39 |
| 0.2 | 0.57 | 0.71 | 0.82 |
| 0.3 | 0.78 | 1.03 | 1.20 |
| 0.4 | 0.98 | 1.32 | 1.57 |
| 0.7 | 1.54 | 2.16 | 2.63 |
| 1.2 | 2.40 | 3.52 | 4.35 |
| 1.9 | 3.56 | 5.33 | 6.61 |
| 3.1 | 5.48 | 8.29 | 10.39 |
| 5.0 | 8.46 | 12.57 | 16.35 |
| 7.5 | 12.55 | 18.24 | 25.34 |
| 10.0 | 16.35 | 23.59 | 34.53 |
| 12.5 | 20.10 | 28.96 | 43.22 |
| 15.0 | 23.99 | 34.97 | 51.78 |
| 17.5 | 26.96 | 40.30 | 59.78 |
| 20.0 | 30.88 | 46.73 | 68.27 |

The mean squared displacement of Rh, in Å²:

| Time (ps) | 1750 K | 2000 K | 2250 K |
| --- | --- | --- | --- |
| 0.1 | 0.23 | 0.28 | 0.31 |
| 0.2 | 0.43 | 0.53 | 0.63 |
| 0.3 | 0.59 | 0.76 | 0.92 |
| 0.4 | 0.74 | 0.98 | 1.20 |
| 0.7 | 1.16 | 1.63 | 2.05 |
| 1.2 | 1.83 | 2.69 | 3.46 |
| 1.9 | 2.74 | 4.16 | 5.44 |
| 3.1 | 4.28 | 6.67 | 8.74 |
| 5.0 | 6.69 | 10.57 | 13.91 |
| 7.5 | 9.97 | 15.91 | 21.20 |
| 10.0 | 12.94 | 20.83 | 28.34 |
| 12.5 | 15.97 | 25.90 | 35.73 |
| 15.0 | 19.10 | 31.34 | 43.90 |
| 17.5 | 22.07 | 36.18 | 51.43 |
| 20.0 | 24.99 | 41.35 | 58.86 |

The mean squared displacement of Au, in Å²:

| Time (ps) | 1750 K | 2000 K | 2250 K |
| --- | --- | --- | --- |
| 0.1 | 0.16 | 0.19 | 0.21 |
| 0.2 | 0.40 | 0.46 | 0.53 |
| 0.3 | 0.60 | 0.72 | 0.84 |
| 0.4 | 0.79 | 0.95 | 1.13 |
| 0.7 | 1.29 | 1.62 | 1.98 |
| 1.2 | 2.10 | 2.72 | 3.36 |
| 1.9 | 3.20 | 4.25 | 5.29 |
| 3.1 | 5.04 | 6.85 | 8.52 |
| 5.0 | 7.93 | 10.92 | 13.71 |
| 7.5 | 11.69 | 16.33 | 20.63 |
| 10.0 | 15.00 | 21.27 | 27.32 |
| 12.5 | 18.22 | 26.46 | 34.34 |
| 15.0 | 21.65 | 31.52 | 41.58 |
| 17.5 | 25.01 | 36.34 | 48.54 |
| 20.0 | 28.42 | 41.19 | 55.66 |

D is a sixth of the slope between a tenth and four tenths of the run, with an error from resampling the atoms. The table has it in 10⁻⁵ cm²/s, which is a tenth of an Å²/ps.

| Element | 1750 K | 2000 K | 2250 K |
| --- | --- | --- | --- |
| Ge | 2.46 ± 0.24 | 3.75 ± 0.38 | 5.74 ± 0.83 |
| Rh | 2.03 ± 0.07 | 3.40 ± 0.11 | 5.01 ± 0.19 |
| Au | 2.25 ± 0.12 | 3.35 ± 0.23 | 4.65 ± 0.29 |

## Viscosity

The viscosity is V/kT times the integral of a shear stress's correlation with itself. Five independent shear stresses were followed, each in two halves of the run, and the error is the standard error of those ten. The table has the integral in mPa s against its upper limit.

| Limit (ps) | 1750 K | 2000 K | 2250 K |
| --- | --- | --- | --- |
| 0.2 | 3.83 ± 0.19 | 3.21 ± 0.16 | 3.27 ± 0.21 |
| 0.4 | 4.49 ± 0.36 | 3.47 ± 0.22 | 3.65 ± 0.27 |
| 0.6 | 5.00 ± 0.49 | 3.52 ± 0.25 | 3.93 ± 0.32 |
| 0.8 | 5.32 ± 0.65 | 3.34 ± 0.26 | 4.10 ± 0.35 |
| 1.0 | 5.47 ± 0.80 | 3.39 ± 0.26 | 4.08 ± 0.35 |
| 1.2 | 5.58 ± 0.96 | 3.37 ± 0.20 | 4.23 ± 0.37 |
| 1.4 | 5.67 ± 1.10 | 3.16 ± 0.18 | 4.37 ± 0.43 |
| 1.6 | 5.97 ± 1.20 | 3.05 ± 0.22 | 4.37 ± 0.45 |
| 1.8 | 5.99 ± 1.22 | 3.05 ± 0.28 | 4.29 ± 0.54 |
| 2.0 | 6.47 ± 1.25 | 3.25 ± 0.38 | 4.21 ± 0.60 |
| 2.2 | 6.46 ± 1.32 | 3.34 ± 0.41 | 4.23 ± 0.68 |
| 2.4 | 6.35 ± 1.38 | 3.45 ± 0.45 | 4.44 ± 0.81 |
| 2.6 | 6.42 ± 1.46 | 3.36 ± 0.47 | 4.53 ± 0.86 |
| 2.8 | 6.41 ± 1.58 | 3.20 ± 0.45 | 4.77 ± 0.90 |
| 3.0 | 6.16 ± 1.73 | 3.13 ± 0.49 | 5.01 ± 0.98 |
| 3.2 | 6.24 ± 1.77 | 3.22 ± 0.59 | 5.09 ± 1.01 |
| 3.4 | 6.41 ± 1.80 | 3.17 ± 0.55 | 5.06 ± 0.93 |
| 3.6 | 6.50 ± 1.88 | 3.32 ± 0.55 | 5.13 ± 0.98 |
| 3.8 | 6.81 ± 1.90 | 3.21 ± 0.59 | 5.06 ± 1.08 |
| 4.0 | 7.25 ± 1.84 | 3.37 ± 0.56 | 5.19 ± 1.20 |

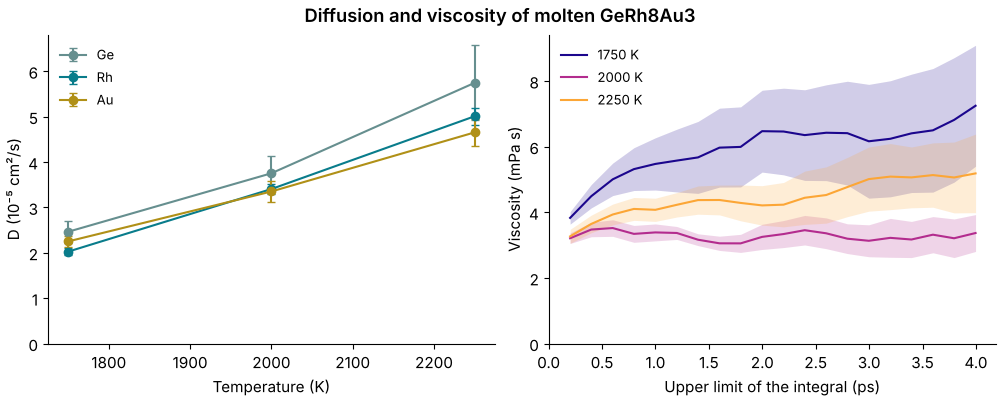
Each element's diffusion coefficient in molten GeRh8Au3 against temperature (left), and the Green–Kubo integral of its shear stress with its standard error (right). Its noise grows with the limit, so a viscosity is read from the first stretch that rises by under 15%, if there is one, and leaves out any later drift.

Noise grows with the limit, so the value taken is the mean over the first stretch, from 0.6, 1, 1.4 or 2 ps to twice that, in which the integral rises by under 15%. Half that stretch's change is added to its error in quadrature. Failing such a stretch the last is used, and gives only a lower limit if the rise is larger than the error. At 1750 K it is 5.34 ± 0.78 mPa s, from 0.6 to 1.2 ps. At 2000 K it is 3.40 ± 0.25 mPa s, from 0.6 to 1.2 ps. At 2250 K it is 4.08 ± 0.38 mPa s, from 0.6 to 1.2 ps.
